# Bound pairs of defects: CaTi2V4O15, polymorph S12

The nominal charges in CaTi2V4O15 are Ca +2, Ti +4, V +5 and O -2.

Defects of opposite charge attract, and two antisites that undo each other can sit side by side. So the cheapest neutral exchanges or pairs of vacancies were put in one cell and relaxed, the first on its chosen site and the second on the nearest site of its kind. A vacancy near its own interstitial wasn't tried. Such a pair may heal, but where it doesn't it can be much cheaper than the two apart. Such a cell is neutral, but its dipole still meets its images. That is taken away as for two point charges, of the size that the two have when apart, in the static permittivity, and half of it joins the error bar, taken at their nominal charges if those are larger.

The supercell of 88 atoms, the settings of VASP's r²SCAN+rVV10, the formation energy and the crystal's chemical potentials are those of the native point defects. There the perfect cell's energy was −942.5266 eV, and HSE06's band edges gave E_v = −1.338 eV and a gap of 3.82 eV.

## The Ti-on-V antisite with the V-on-Ti antisite

The two sites are 3.44 Å apart in the perfect crystal. VASP printed this energy after each step of the relaxation, in eV, and then these last iterations.

```
   1 F= -.93977743E+03 E0= -.93977743E+03  d E =-.604877E-13
   1 F= -.94029900E+03 E0= -.94029900E+03  d E =-.940299E+03
   2 F= -.94098532E+03 E0= -.94098532E+03  d E =-.940985E+03
   3 F= -.94088198E+03 E0= -.94088198E+03  d E =-.940882E+03
   4 F= -.94116543E+03 E0= -.94116543E+03  d E =-.941165E+03
   5 F= -.94116747E+03 E0= -.94116747E+03  d E =-.941167E+03
   6 F= -.94125507E+03 E0= -.94125507E+03  d E =-.941255E+03
   7 F= -.94124386E+03 E0= -.94124386E+03  d E =-.941244E+03
   8 F= -.94127208E+03 E0= -.94127208E+03  d E =-.941272E+03
   9 F= -.94126599E+03 E0= -.94126599E+03  d E =-.941266E+03
  10 F= -.94127632E+03 E0= -.94127632E+03  d E =-.941276E+03
  11 F= -.94127460E+03 E0= -.94127460E+03  d E =-.941275E+03
  12 F= -.94127694E+03 E0= -.94127694E+03  d E =-.941277E+03
  13 F= -.94127655E+03 E0= -.94127655E+03  d E =-.941277E+03
  14 F= -.94127713E+03 E0= -.94127713E+03  d E =-.941277E+03
   1 F= -.94127605E+03 E0= -.94127605E+03  d E =-.165136E-13

       N       E                     dE             d eps       ncg     rms          rms(c)
...
DAV:   3    -0.941301995896E+03    0.47476E-01   -0.21029E-01  1024   0.131E+00    0.897E-01
DAV:   4    -0.941280215616E+03    0.21780E-01   -0.13363E-01   952   0.119E+00    0.654E-01
DAV:   5    -0.941277964559E+03    0.22511E-02   -0.50542E-02   888   0.624E-01    0.392E-01
DAV:   6    -0.941276411582E+03    0.15530E-02   -0.16685E-02   896   0.280E-01    0.162E-01
DAV:   7    -0.941276214412E+03    0.19717E-03   -0.29954E-03   840   0.154E-01    0.126E-01
DAV:   8    -0.941276052694E+03    0.16172E-03   -0.82637E-04   560   0.857E-02
   1 F= -.94127605E+03 E0= -.94127605E+03  d E =-.165136E-13

  free  energy   TOTEN  =      -941.27605269 eV
  energy  without entropy=     -941.27605269  energy(sigma->0) =     -941.27605269
```

With the other k-point the same atoms gave this.

```
   1 F= -.94127013E+03 E0= -.94127013E+03  d E =-.585756E-11
```

Among the native defects, the two relaxed states gave these values.

| State | E_defect − E_perfect (eV) | Far atoms' constant (V) | E_corr (eV) | E_f against the pure elements, at E_F = 0 (eV) |
|---|---|---|---|---|
| Ti-on-V antisite at −1 | 1.268 | −0.077 | 0.031 | 1.52 |
| V-on-Ti antisite at +1 | −0.015 | 0.068 | 0.040 | −0.20 |

The pair's cell lies −941.2761 − (−942.5266) = 1.251 eV from the perfect one, and its largest force ended at 0.056 eV/Å. The relaxation and the second sampling of k took 23 min of wall time on 16 CPU cores. Far apart the two are cheapest at charges −1 and +1, where they cost (1.268) + (0.031) + (−0.015) + (0.040) = 1.323 eV, counting each one's difference and its correction. Two such point charges attract by 0.292 eV among their images and by 0.279 eV alone, so +0.014 eV is added to the pair's cell. Their binding energy is 1.323 − (1.264) = 0.06 ± 0.09 eV, where a positive value means that they attract. The error bar covers the k-points, the corrections and the three relaxations, and leaves out strain between images and the functional. An exchange adds and removes nothing, so the pair costs 1.26 eV under any conditions.

At the undoped crystal's Fermi level at 600 K a lone defect can take another charge. In their lowest charges there, the two cost 1.32 eV when O-rich and 1.03 eV when O-poor, so against those the neutral pair is bound by 0.06 and −0.23 eV. A charged pair wasn't tried, and could bind more.

## The Ca vacancy with the O vacancy

The two sites are 2.36 Å apart in the perfect crystal. VASP printed this energy after each step of the relaxation, in eV, and then these last iterations.

```
   1 F= -.91564111E+03 E0= -.91564107E+03  d E =-.657277E-04
   1 F= -.91773036E+03 E0= -.91773036E+03  d E =-.917730E+03
   2 F= -.91757094E+03 E0= -.91757094E+03  d E =-.917571E+03
   3 F= -.91803311E+03 E0= -.91803311E+03  d E =-.918033E+03
   4 F= -.91825892E+03 E0= -.91825892E+03  d E =-.918259E+03
   5 F= -.91830567E+03 E0= -.91830567E+03  d E =-.918306E+03
   6 F= -.91842759E+03 E0= -.91842759E+03  d E =-.918428E+03
   7 F= -.91850985E+03 E0= -.91850985E+03  d E =-.918510E+03
   8 F= -.91873555E+03 E0= -.91873555E+03  d E =-.918736E+03
   9 F= -.91890722E+03 E0= -.91890722E+03  d E =-.918907E+03
  10 F= -.91888553E+03 E0= -.91888553E+03  d E =-.918886E+03
  11 F= -.91907948E+03 E0= -.91907948E+03  d E =-.919079E+03
  12 F= -.91925355E+03 E0= -.91925355E+03  d E =-.919254E+03
  13 F= -.91922226E+03 E0= -.91922226E+03  d E =-.919222E+03
  14 F= -.91931402E+03 E0= -.91931402E+03  d E =-.919314E+03
  15 F= -.91930435E+03 E0= -.91930435E+03  d E =-.919304E+03
  16 F= -.91930791E+03 E0= -.91930791E+03  d E =-.919308E+03
  17 F= -.91930962E+03 E0= -.91930962E+03  d E =-.919310E+03
  18 F= -.91933059E+03 E0= -.91933059E+03  d E =-.919331E+03
  19 F= -.91934690E+03 E0= -.91934690E+03  d E =-.919347E+03
  20 F= -.91935916E+03 E0= -.91935916E+03  d E =-.919359E+03
  21 F= -.91936534E+03 E0= -.91936534E+03  d E =-.919365E+03
  22 F= -.91936308E+03 E0= -.91936308E+03  d E =-.919363E+03
  23 F= -.91936001E+03 E0= -.91936001E+03  d E =-.919360E+03
  24 F= -.91936866E+03 E0= -.91936866E+03  d E =-.919369E+03
  25 F= -.91937127E+03 E0= -.91937127E+03  d E =-.919371E+03
  26 F= -.91937766E+03 E0= -.91937766E+03  d E =-.919378E+03
  27 F= -.91937802E+03 E0= -.91937802E+03  d E =-.919378E+03
  28 F= -.91938526E+03 E0= -.91938526E+03  d E =-.919385E+03
  29 F= -.91938415E+03 E0= -.91938415E+03  d E =-.919384E+03
  30 F= -.91938809E+03 E0= -.91938809E+03  d E =-.919388E+03
  31 F= -.91938585E+03 E0= -.91938585E+03  d E =-.919386E+03
  32 F= -.91938955E+03 E0= -.91938955E+03  d E =-.919390E+03
   1 F= -.91938813E+03 E0= -.91938813E+03  d E =-.364767E-43

       N       E                     dE             d eps       ncg     rms          rms(c)
...
DAV:   4    -0.919392404642E+03    0.27700E-01   -0.20251E-01   952   0.158E+00    0.796E-01
DAV:   5    -0.919390106631E+03    0.22980E-02   -0.67033E-02   896   0.753E-01    0.448E-01
DAV:   6    -0.919388908136E+03    0.11985E-02   -0.25684E-02   888   0.357E-01    0.288E-01
DAV:   7    -0.919388329263E+03    0.57887E-03   -0.86477E-03   904   0.239E-01    0.168E-01
DAV:   8    -0.919388212452E+03    0.11681E-03   -0.29798E-03   824   0.143E-01    0.133E-01
DAV:   9    -0.919388128869E+03    0.83582E-04   -0.81537E-04   560   0.809E-02
   1 F= -.91938813E+03 E0= -.91938813E+03  d E =-.364767E-43

  free  energy   TOTEN  =      -919.38812887 eV
  energy  without entropy=     -919.38812887  energy(sigma->0) =     -919.38812887
```

With the other k-point the same atoms gave this.

```
   1 F= -.91938489E+03 E0= -.91938489E+03  d E =-.574299E-12
```

Among the native defects, the two relaxed states gave these values.

| State | E_defect − E_perfect (eV) | Far atoms' constant (V) | E_corr (eV) | E_f against the pure elements, at E_F = 0 (eV) |
|---|---|---|---|---|
| Ca vacancy at −2 | 16.508 | 0.086 | 0.605 | 13.04 |
| O vacancy at +2 | 6.052 | 0.130 | 0.172 | −2.13 |

The pair's cell lies −919.3881 − (−942.5266) = 23.138 eV from the perfect one, and its largest force ended at 0.208 eV/Å. The relaxation and the second sampling of k took 49 min of wall time on 16 CPU cores. Far apart the two are cheapest at charges −2 and +2, where they cost (16.508) + (0.605) + (6.052) + (0.172) = 23.337 eV, counting each one's difference and its correction. Two such point charges attract by 1.096 eV among their images and by 1.062 eV alone, so +0.034 eV is added to the pair's cell. Their binding energy is 23.337 − (23.172) = 0.16 ± 0.24 eV, where a positive value means that they attract. The error bar covers the k-points, the corrections and the three relaxations, and leaves out strain between images and the functional. With the removed atoms returned to their reservoirs, the pair costs 2.53 eV when O-rich and 2.53 eV when O-poor.

## The Ca-on-Ti antisite with the Ti-on-Ca antisite

The two sites are 3.22 Å apart in the perfect crystal. VASP printed this energy after each step of the relaxation, in eV, and then these last iterations.

```
   1 F= -.93063130E+03 E0= -.93063130E+03  d E =-.326060E-13
   1 F= -.93621910E+03 E0= -.93621910E+03  d E =-.936219E+03
   2 F= -.93828233E+03 E0= -.93828233E+03  d E =-.938282E+03
   3 F= -.93843716E+03 E0= -.93843716E+03  d E =-.938437E+03
   4 F= -.93879097E+03 E0= -.93879097E+03  d E =-.938791E+03
   5 F= -.93818309E+03 E0= -.93818309E+03  d E =-.938183E+03
   6 F= -.93916157E+03 E0= -.93916157E+03  d E =-.939162E+03
   7 F= -.93904386E+03 E0= -.93904386E+03  d E =-.939044E+03
   8 F= -.93929242E+03 E0= -.93929242E+03  d E =-.939292E+03
   9 F= -.93938291E+03 E0= -.93938291E+03  d E =-.939383E+03
  10 F= -.93941136E+03 E0= -.93941136E+03  d E =-.939411E+03
  11 F= -.93947400E+03 E0= -.93947400E+03  d E =-.939474E+03
  12 F= -.93943663E+03 E0= -.93943663E+03  d E =-.939437E+03
  13 F= -.93953811E+03 E0= -.93953811E+03  d E =-.939538E+03
  14 F= -.93961112E+03 E0= -.93961112E+03  d E =-.939611E+03
  15 F= -.93959635E+03 E0= -.93959635E+03  d E =-.939596E+03
  16 F= -.93964056E+03 E0= -.93964056E+03  d E =-.939641E+03
  17 F= -.93957400E+03 E0= -.93957400E+03  d E =-.939574E+03
  18 F= -.93969123E+03 E0= -.93969123E+03  d E =-.939691E+03
  19 F= -.93973680E+03 E0= -.93973680E+03  d E =-.939737E+03
  20 F= -.93978030E+03 E0= -.93978030E+03  d E =-.939780E+03
  21 F= -.93980531E+03 E0= -.93980531E+03  d E =-.939805E+03
  22 F= -.93984613E+03 E0= -.93984613E+03  d E =-.939846E+03
  23 F= -.93990367E+03 E0= -.93990367E+03  d E =-.939904E+03
  24 F= -.93992116E+03 E0= -.93992116E+03  d E =-.939921E+03
  25 F= -.93995696E+03 E0= -.93995696E+03  d E =-.939957E+03
  26 F= -.93997803E+03 E0= -.93997803E+03  d E =-.939978E+03
  27 F= -.94000189E+03 E0= -.94000189E+03  d E =-.940002E+03
  28 F= -.94002016E+03 E0= -.94002016E+03  d E =-.940020E+03
  29 F= -.94004127E+03 E0= -.94004127E+03  d E =-.940041E+03
  30 F= -.94006463E+03 E0= -.94006463E+03  d E =-.940065E+03
  31 F= -.94007906E+03 E0= -.94007906E+03  d E =-.940079E+03
  32 F= -.94009630E+03 E0= -.94009630E+03  d E =-.940096E+03
  33 F= -.94006289E+03 E0= -.94006289E+03  d E =-.940063E+03
  34 F= -.94010624E+03 E0= -.94010624E+03  d E =-.940106E+03
  35 F= -.94005887E+03 E0= -.94005887E+03  d E =-.940059E+03
  36 F= -.94011436E+03 E0= -.94011436E+03  d E =-.940114E+03
  37 F= -.94009517E+03 E0= -.94009517E+03  d E =-.940095E+03
  38 F= -.94011845E+03 E0= -.94011845E+03  d E =-.940118E+03
  39 F= -.94010651E+03 E0= -.94010651E+03  d E =-.940107E+03
  40 F= -.94012547E+03 E0= -.94012547E+03  d E =-.940125E+03
  41 F= -.94012121E+03 E0= -.94012121E+03  d E =-.940121E+03
  42 F= -.94012921E+03 E0= -.94012921E+03  d E =-.940129E+03
  43 F= -.94011954E+03 E0= -.94011954E+03  d E =-.940120E+03
  44 F= -.94013176E+03 E0= -.94013176E+03  d E =-.940132E+03
  45 F= -.94009616E+03 E0= -.94009616E+03  d E =-.940096E+03
  46 F= -.94013131E+03 E0= -.94013131E+03  d E =-.940131E+03
  47 F= -.94013048E+03 E0= -.94013048E+03  d E =-.940130E+03
  48 F= -.94012548E+03 E0= -.94012548E+03  d E =-.940125E+03
  49 F= -.94007518E+03 E0= -.94007518E+03  d E =-.940075E+03
   1 F= -.94012630E+03 E0= -.94012630E+03  d E =-.348581E-12

       N       E                     dE             d eps       ncg     rms          rms(c)
DAV:   1    -0.940126281219E+03   -0.94013E+03   -0.39370E-04   376   0.549E-02    0.668E-02
DAV:   2    -0.940126295352E+03   -0.14133E-04   -0.14909E-04   376   0.366E-02    0.197E-02
DAV:   3    -0.940126301892E+03   -0.65398E-05   -0.64653E-05   352   0.213E-02
   1 F= -.94012630E+03 E0= -.94012630E+03  d E =-.348581E-12

  free  energy   TOTEN  =      -940.12630189 eV
  energy  without entropy=     -940.12630189  energy(sigma->0) =     -940.12630189
```

With the other k-point the same atoms gave this.

```
   1 F= -.94011899E+03 E0= -.94011899E+03  d E =-.327498E-15
```

Among the native defects, the two relaxed states gave these values.

| State | E_defect − E_perfect (eV) | Far atoms' constant (V) | E_corr (eV) | E_f against the pure elements, at E_F = 0 (eV) |
|---|---|---|---|---|
| Ca-on-Ti antisite at −2 | 10.996 | −0.083 | 0.266 | 7.99 |
| Ti-on-Ca antisite at +2 | −7.900 | 0.088 | 0.256 | −4.37 |

The pair's cell lies −940.1263 − (−942.5266) = 2.400 eV from the perfect one, and its largest force ended at 0.182 eV/Å. The relaxation and the second sampling of k took 99 min of wall time on 16 CPU cores. Far apart the two are cheapest at charges −2 and +2, where they cost (10.996) + (0.266) + (−7.900) + (0.256) = 3.618 eV, counting each one's difference and its correction. Two such point charges attract by 0.834 eV among their images and by 0.755 eV alone, so +0.079 eV is added to the pair's cell. Their binding energy is 3.618 − (2.479) = 1.14 ± 0.17 eV, where a positive value means that they attract. The error bar covers the k-points, the corrections and the three relaxations, and leaves out strain between images and the functional. An exchange adds and removes nothing, so the pair costs 2.48 eV under any conditions.

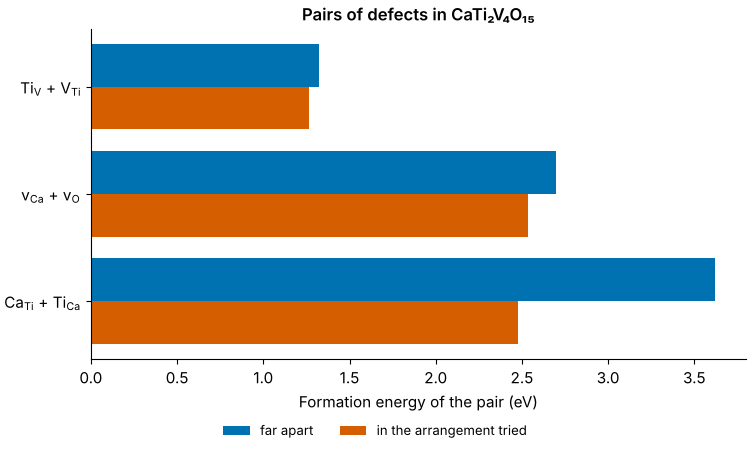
Each neutral pair's formation energy with its two defects far apart, and with the second on the nearest site of its kind to the first one's chosen site, which needn't be the closest pair in the crystal. The difference is their binding energy. A subscript is the site.

One arrangement of each pair was tried: the first defect on its chosen site, and the second on the nearest to that, which needn't be its own best. Another may bind more strongly.
